# The electronic structure of NaZn6Cu6Ag5I24, state by state (part 1 of 2)

The nominal charges in NaZn6Cu6Ag5I24 are Na +1, Zn +2, Cu +1, Ag +1 and I -1. A search with a learned interatomic potential found its low states, of which a few were chosen to stand for the rest. The states were relaxed in DFT (VASP 6.6.1, r²SCAN+rVV10, PAW, a cutoff of 600 eV, no spin-orbit coupling and no U), keeping their symmetry. They were picked by the potential's energies, as the lowest states of the close polymorphs and of some unlike ones, with samples of the orderings, so some low states are left out. The relaxations used a coarser k-mesh than the final energies and bands. A structure is given by its space group, its conventional cell in Å and degrees, and one atom of each site, with its Wyckoff position and fractional coordinates. Wave vectors and meshes refer to the primitive cell that was calculated, which isn't always the one printed. An atom's neighbours are those within 1.2 times the distance of its nearest, with each distance scaled by the two atoms' covalent radii, and any within the sum of those radii.

F1-1, one ordering of polymorph F1, has 42 atoms in the cell that was calculated.
Its relaxation, from the learned potential's structure, with the volume in Å³/atom, the pressure in GPa, the largest force in eV/Å and the energy in meV/atom above the last step's:
32.743 0.00 0.141 +1.02
33.402 -0.41 0.140 +1.23
32.979 -0.02 0.013 0.00
Relaxed:
P1; a 10.292, b 11.274, c 13.485, α 80.2, β 88.1, γ 64.1
Na 0.024 0.605 0.148
Zn 0.954 0.893 0.867
Zn 0.521 0.607 0.651
Zn 0.620 0.557 0.202
Zn 0.191 0.271 0.981
Zn 0.290 0.223 0.535
Zn 0.856 0.943 0.322
Cu 0.872 0.557 0.454
Cu 0.772 0.608 0.900
Cu 0.539 0.223 0.785
Cu 0.442 0.270 0.235
Cu 0.208 0.894 0.119
Cu 0.106 0.942 0.567
Ag 0.346 0.937 0.813
Ag 0.131 0.550 0.706
Ag 0.798 0.216 0.040
Ag 0.675 0.279 0.481
Ag 0.467 0.881 0.373
I 0.478 0.819 0.177
I 0.213 0.810 0.950
I 0.810 0.784 0.980
I 0.637 0.499 0.021
I 0.603 0.754 0.740
I 0.996 0.419 0.837
I 0.412 0.479 0.782
I 0.759 0.436 0.585
I 0.142 0.484 0.511
I 0.877 0.471 0.287
I 0.480 0.444 0.317
I 0.303 0.164 0.354
I 0.289 0.409 0.068
I 0.668 0.082 0.172
I 0.079 0.149 0.115
I 0.426 0.099 0.913
I 0.808 0.154 0.843
I 0.550 0.142 0.614
I 0.150 0.111 0.652
I 0.970 0.832 0.687
I 0.934 0.092 0.411
I 0.329 0.753 0.504
I 0.747 0.813 0.451
I 0.099 0.777 0.257
Na has 4 I at 2.97–2.99 Å; Zn has 4 I at 2.61–2.63 Å; Cu has 4 I at 2.58–2.63 Å; Ag has 4 I at 2.82–2.85 Å.
By those neighbours, no two Na share an anion; no two Zn share an anion; no two Cu share an anion; no two Ag share an anion. All the bonds between cations and anions together form a three-dimensional network.

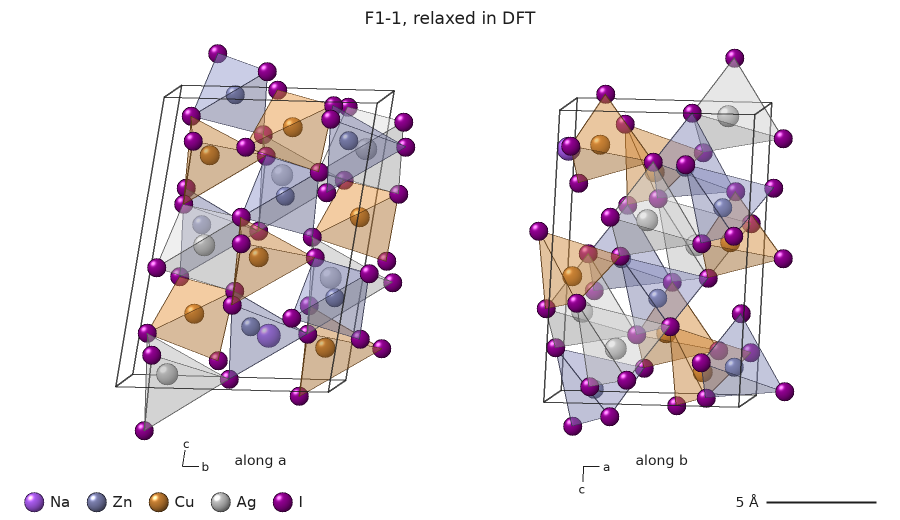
F1-1, relaxed in DFT, seen along a (left) and along b (right), with its conventional cell outlined. Polyhedra are drawn round Zn, Cu and Ag, and the bonds of Na are left out.

Volume 32.98 Å³/atom. Energy 0.0 meV/atom above DFT's lowest, where the learned potential had 0.0 above its own lowest of these.
On the final k-mesh, 3×3×2, the largest force is 0.011 eV/Å.
The gap is 2.23 eV, and direct.
The valence top lies at k = (0.000, 0.000, 0.000) in the calculated cell's axes, and is 55% Cu d, 37% I p and 5% Ag d. Its inverse masses along x, y and z are 1.42, 0.56 and 0.82 per electron mass.
The conduction bottom lies at k = (0.000, 0.000, 0.000) in the calculated cell's axes, and is 35% I s, 28% Zn s, 16% I p, 10% Ag s and 7% Cu s. Its inverse masses along x, y and z are 3.98, 4.03 and 4.05 per electron mass.
The relaxation and the bands in r²SCAN+rVV10 took 52.72 CPU core-hours.
In our DFT code, on that code's own k-mesh, r²SCAN without rVV10 gives a gap of 2.29 eV and the hybrid with 21.5% exact exchange 3.88 eV. That share is 1/ε∞, with ε∞ = 4.65 from r²SCAN's linear response for this state. Adding the shift gives 3.82 eV.
The density of states per eV and atom, smeared by 0.1 eV, against the energy in eV from the valence top. An orbital's share counts only what lies in the atoms' spheres. Energies with no states are left out. Columns: total, Cu s, Cu d, Zn s, Zn d, Ag s, Ag d, I p, I d.
-7.4: 0.21 0.00 0.00 0.00 0.19 0.00 0.00 0.00 0.00
-7.2: 4.10 0.00 0.00 0.00 3.82 0.00 0.00 0.07 0.00
-7.0: 2.76 0.00 0.00 0.00 2.61 0.00 0.00 0.03 0.00
-6.8: 0.06 0.00 0.00 0.00 0.06 0.00 0.00 0.00 0.00
-5.6: 0.08 0.00 0.00 0.01 0.00 0.00 0.00 0.03 0.00
-5.4: 0.81 0.01 0.01 0.14 0.00 0.00 0.02 0.25 0.00
-5.2: 0.52 0.01 0.00 0.09 0.00 0.00 0.01 0.16 0.00
-5.0: 0.02 0.00 0.00 0.00 0.00 0.00 0.00 0.01 0.00
-4.8: 0.07 0.01 0.00 0.00 0.00 0.00 0.01 0.02 0.00
-4.6: 0.67 0.05 0.00 0.00 0.01 0.00 0.08 0.21 0.00
-4.4: 0.74 0.04 0.00 0.00 0.01 0.01 0.11 0.23 0.00
-4.2: 1.20 0.01 0.01 0.00 0.01 0.01 0.33 0.33 0.00
-4.0: 1.79 0.01 0.03 0.00 0.01 0.01 0.65 0.43 0.00
-3.8: 1.66 0.01 0.04 0.00 0.01 0.01 0.63 0.39 0.00
-3.6: 1.34 0.01 0.04 0.00 0.01 0.01 0.50 0.31 0.00
-3.4: 1.36 0.01 0.05 0.00 0.02 0.00 0.49 0.32 0.00
-3.2: 1.29 0.01 0.08 0.00 0.02 0.00 0.34 0.37 0.00
-3.0: 1.32 0.01 0.11 0.00 0.02 0.00 0.28 0.41 0.00
-2.8: 1.30 0.00 0.13 0.00 0.02 0.00 0.22 0.43 0.00
-2.6: 1.26 0.00 0.15 0.00 0.02 0.00 0.17 0.44 0.00
-2.4: 1.49 0.00 0.21 0.00 0.02 0.00 0.18 0.53 0.00
-2.2: 1.37 0.00 0.23 0.00 0.02 0.00 0.16 0.49 0.00
-2.0: 1.09 0.00 0.18 0.00 0.01 0.00 0.13 0.39 0.00
-1.8: 1.11 0.00 0.22 0.00 0.01 0.00 0.19 0.33 0.00
-1.6: 1.37 0.00 0.26 0.00 0.01 0.00 0.25 0.42 0.00
-1.4: 1.07 0.00 0.15 0.00 0.01 0.00 0.20 0.37 0.00
-1.2: 0.21 0.00 0.04 0.00 0.00 0.00 0.03 0.07 0.00
-1.0: 0.80 0.00 0.62 0.00 0.00 0.00 0.01 0.06 0.00
-0.8: 1.63 0.00 1.20 0.00 0.00 0.00 0.03 0.16 0.01
-0.6: 1.19 0.00 0.81 0.00 0.00 0.00 0.02 0.15 0.00
-0.4: 2.07 0.00 1.29 0.00 0.01 0.00 0.04 0.34 0.01
-0.2: 1.22 0.00 0.67 0.00 0.01 0.00 0.03 0.26 0.00
0.0: 0.19 0.00 0.10 0.00 0.00 0.00 0.01 0.05 0.00
2.2: 0.01 0.00 0.00 0.00 0.00 0.00 0.00 0.00 0.00
2.6: 0.02 0.00 0.00 0.00 0.00 0.00 0.00 0.00 0.00
2.8: 0.19 0.00 0.00 0.04 0.00 0.00 0.00 0.03 0.01
3.0: 0.51 0.00 0.01 0.12 0.00 0.00 0.00 0.08 0.02
3.2: 0.56 0.00 0.01 0.14 0.00 0.00 0.00 0.10 0.03
3.4: 0.19 0.00 0.00 0.04 0.00 0.01 0.00 0.03 0.01
3.6: 0.31 0.01 0.00 0.01 0.00 0.03 0.00 0.03 0.02
3.8: 0.71 0.04 0.01 0.01 0.00 0.05 0.00 0.07 0.04
4.0: 0.66 0.06 0.01 0.01 0.00 0.03 0.00 0.07 0.04
4.2: 0.49 0.06 0.00 0.01 0.00 0.01 0.00 0.04 0.03
4.4: 0.41 0.04 0.00 0.00 0.00 0.00 0.00 0.03 0.03
4.6: 0.56 0.02 0.01 0.00 0.00 0.00 0.00 0.04 0.04
4.8: 0.74 0.02 0.01 0.01 0.01 0.00 0.01 0.06 0.06
5.0: 0.75 0.02 0.01 0.01 0.01 0.01 0.01 0.06 0.06
5.2: 0.75 0.02 0.01 0.01 0.01 0.01 0.01 0.06 0.06
5.4: 0.73 0.02 0.01 0.01 0.01 0.01 0.01 0.07 0.06
5.6: 0.68 0.02 0.01 0.00 0.00 0.01 0.00 0.06 0.06
5.8: 0.71 0.01 0.01 0.00 0.00 0.00 0.00 0.06 0.07
6.0: 0.77 0.01 0.01 0.00 0.00 0.00 0.01 0.06 0.08

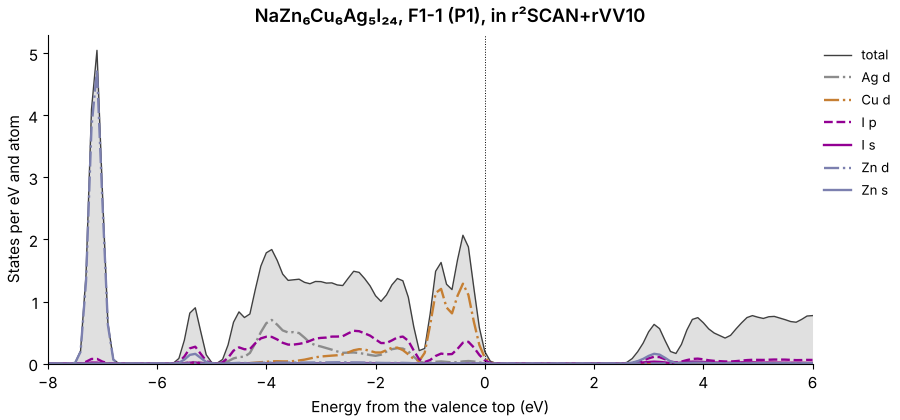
Density of states of F1-1, smeared by 0.1 eV. The gap on the k-mesh is 2.23 eV. The valence top has most weight on Cu d, and the conduction bottom on I s. No bands along a path were calculated for this cell of 42 atoms.

F1-1151, an ordering of polymorph F1, has 42 atoms in the cell that was calculated.
Relaxed:
P1; a 10.306, b 11.200, c 13.536, α 80.7, β 88.2, γ 64.2
Na 0.026 0.591 0.146
Zn 0.871 0.565 0.462
Zn 0.767 0.615 0.888
Zn 0.543 0.218 0.785
Zn 0.451 0.269 0.231
Zn 0.200 0.900 0.114
Zn 0.109 0.933 0.571
Cu 0.346 0.939 0.815
Cu 0.956 0.895 0.866
Cu 0.513 0.606 0.655
Cu 0.863 0.941 0.317
Cu 0.128 0.558 0.703
Cu 0.791 0.218 0.034
Ag 0.611 0.562 0.198
Ag 0.183 0.278 0.982
Ag 0.290 0.223 0.535
Ag 0.696 0.273 0.486
Ag 0.461 0.880 0.368
I 0.467 0.844 0.165
I 0.217 0.823 0.938
I 0.822 0.777 0.980
I 0.652 0.481 0.008
I 0.575 0.766 0.742
I 0.997 0.439 0.816
I 0.391 0.480 0.771
I 0.755 0.442 0.592
I 0.135 0.504 0.522
I 0.886 0.468 0.297
I 0.483 0.433 0.334
I 0.299 0.164 0.339
I 0.304 0.421 0.067
I 0.685 0.090 0.166
I 0.043 0.157 0.112
I 0.427 0.085 0.904
I 0.806 0.154 0.855
I 0.573 0.129 0.615
I 0.159 0.092 0.670
I 0.979 0.816 0.693
I 0.946 0.084 0.412
I 0.337 0.748 0.503
I 0.737 0.827 0.442
I 0.099 0.772 0.250
Na has 4 I at 2.95–3.00 Å; Zn has 4 I at 2.61–2.65 Å; Cu has 4 I at 2.59–2.62 Å; Ag has 4 I at 2.79–2.84 Å.
By those neighbours, no two Na share an anion; no two Zn share an anion; the Cu polyhedra share corners with one another and form isolated groups; the Ag polyhedra share corners with one another and form isolated groups and chains. All the bonds between cations and anions together form a three-dimensional network.
Volume 33.03 Å³/atom. Energy +3.8 meV/atom above DFT's lowest, where the learned potential had +3.4 above its own lowest of these.
On the final k-mesh, 3×3×2, the largest force is 0.038 eV/Å.
The gap is 2.18 eV, and direct.
The valence top lies at k = (0.000, 0.000, 0.000) in the calculated cell's axes, and is 61% Cu d, 33% I p and 3% Ag d. Its inverse masses along x, y and z are 0.38, 1.77 and 0.47 per electron mass.
The conduction bottom lies at k = (0.000, 0.000, 0.000) in the calculated cell's axes, and is 35% I s, 29% Zn s, 18% I p, 9% Cu s and 7% Ag s. Its inverse masses along x, y and z are 3.82, 3.82 and 3.86 per electron mass.
The relaxation and the bands in r²SCAN+rVV10 took 5524 s on 60 CPU cores (Intel(R) Xeon(R) Processor).
In our DFT code, on that code's own k-mesh, r²SCAN without rVV10 gives a gap of 2.24 eV and the hybrid with 21.5% exact exchange 3.86 eV. That share is 1/ε∞, with ε∞ = 4.65 from r²SCAN's linear response for F1-1, since this one's own ε∞ wasn't calculated. Adding the shift gives 3.81 eV.

F1-1312, an ordering of polymorph F1, has 42 atoms in the cell that was calculated.
Relaxed:
P1; a 10.320, b 11.251, c 13.497, α 80.0, β 88.0, γ 64.3
Na 0.030 0.592 0.149
Zn 0.864 0.565 0.455
Zn 0.769 0.606 0.894
Zn 0.539 0.232 0.786
Zn 0.454 0.265 0.229
Zn 0.209 0.889 0.127
Zn 0.109 0.936 0.561
Cu 0.513 0.609 0.647
Cu 0.617 0.559 0.204
Cu 0.855 0.940 0.318
Cu 0.124 0.558 0.696
Cu 0.791 0.222 0.041
Cu 0.464 0.887 0.366
Ag 0.351 0.940 0.815
Ag 0.951 0.906 0.864
Ag 0.181 0.276 0.982
Ag 0.290 0.224 0.533
Ag 0.690 0.272 0.482
I 0.477 0.818 0.189
I 0.231 0.803 0.956
I 0.810 0.772 0.988
I 0.654 0.482 0.027
I 0.596 0.753 0.737
I 0.998 0.438 0.816
I 0.383 0.492 0.765
I 0.752 0.440 0.586
I 0.130 0.504 0.515
I 0.874 0.472 0.289
I 0.490 0.436 0.322
I 0.316 0.147 0.342
I 0.302 0.419 0.067
I 0.685 0.085 0.162
I 0.051 0.147 0.114
I 0.441 0.093 0.915
I 0.797 0.183 0.855
I 0.569 0.134 0.620
I 0.141 0.102 0.661
I 0.977 0.816 0.678
I 0.937 0.087 0.405
I 0.345 0.764 0.493
I 0.721 0.827 0.437
I 0.095 0.768 0.259
Na has 4 I at 2.95–2.98 Å; Zn has 4 I at 2.60–2.65 Å; Cu has 4 I at 2.59–2.63 Å; Ag has 4 I at 2.77–2.84 Å.
By those neighbours, no two Na share an anion; no two Zn share an anion; the Cu polyhedra share corners with one another and form chains; the Ag polyhedra share corners with one another and form isolated groups. All the bonds between cations and anions together form a three-dimensional network.
Volume 33.08 Å³/atom. Energy +4.4 meV/atom above DFT's lowest, where the learned potential had +3.9 above its own lowest of these.
On the final k-mesh, 3×3×2, the largest force is 0.018 eV/Å.
The gap is 2.19 eV, and direct.
The valence top lies at k = (0.000, 0.000, 0.000) in the calculated cell's axes, and is 60% Cu d, 34% I p and 4% Ag d. Its inverse masses along x, y and z are 0.44, 0.93 and 1.29 per electron mass.
The conduction bottom lies at k = (0.000, 0.000, 0.000) in the calculated cell's axes, and is 34% I s, 28% Zn s, 18% I p, 10% Cu s and 6% Ag s. Its inverse masses along x, y and z are 3.75, 3.86 and 3.86 per electron mass.
The relaxation and the bands in r²SCAN+rVV10 took 3954 s on 60 CPU cores (AMD EPYC).
In our DFT code, on that code's own k-mesh, r²SCAN without rVV10 gives a gap of 2.25 eV and the hybrid with 21.5% exact exchange 3.87 eV. That share is 1/ε∞, with ε∞ = 4.65 from r²SCAN's linear response for F1-1, since this one's own ε∞ wasn't calculated. Adding the shift gives 3.81 eV.

F1-218, an ordering of polymorph F1, has 42 atoms in the cell that was calculated.
Relaxed:
P1; a 10.309, b 11.211, c 13.545, α 80.8, β 87.4, γ 63.5
Na 0.358 0.948 0.808
Zn 0.966 0.890 0.877
Zn 0.514 0.608 0.642
Zn 0.627 0.548 0.201
Zn 0.187 0.274 0.994
Zn 0.292 0.227 0.526
Zn 0.852 0.948 0.312
Cu 0.437 0.281 0.231
Cu 0.203 0.887 0.121
Cu 0.096 0.948 0.564
Cu 0.011 0.617 0.145
Cu 0.806 0.211 0.046
Cu 0.678 0.269 0.472
Ag 0.867 0.549 0.450
Ag 0.768 0.604 0.903
Ag 0.546 0.225 0.783
Ag 0.126 0.559 0.705
Ag 0.462 0.885 0.370
I 0.473 0.812 0.178
I 0.226 0.802 0.951
I 0.833 0.776 0.999
I 0.633 0.470 0.028
I 0.620 0.748 0.718
I 0.021 0.400 0.834
I 0.400 0.505 0.785
I 0.742 0.412 0.580
I 0.154 0.490 0.512
I 0.893 0.482 0.257
I 0.500 0.432 0.327
I 0.298 0.170 0.345
I 0.251 0.434 0.083
I 0.671 0.097 0.164
I 0.064 0.146 0.115
I 0.436 0.098 0.938
I 0.827 0.153 0.865
I 0.557 0.146 0.595
I 0.148 0.121 0.640
I 0.963 0.844 0.692
I 0.923 0.098 0.408
I 0.322 0.757 0.498
I 0.736 0.832 0.444
I 0.087 0.761 0.245
Na has 4 I at 2.98–3.00 Å; Zn has 4 I at 2.60–2.65 Å; Cu has 4 I at 2.59–2.65 Å; Ag has 4 I at 2.79–2.87 Å.
By those neighbours, no two Na share an anion; no two Zn share an anion; the Cu polyhedra share corners with one another and form chains; the Ag polyhedra share corners with one another and form isolated groups. All the bonds between cations and anions together form a three-dimensional network.
Volume 32.92 Å³/atom. Energy +2.6 meV/atom above DFT's lowest, where the learned potential had +1.9 above its own lowest of these.
On the final k-mesh, 3×3×2, the largest force is 0.025 eV/Å.
The gap is 2.15 eV, and direct.
The valence top lies at k = (0.000, 0.000, 0.000) in the calculated cell's axes, and is 61% Cu d and 34% I p. Its inverse masses along x, y and z are 0.94, 1.48 and 0.23 per electron mass.
The conduction bottom lies at k = (0.000, 0.000, 0.000) in the calculated cell's axes, and is 34% I s, 29% Zn s, 16% I p, 10% Cu s and 7% Ag s. Its inverse masses along x, y and z are 3.87, 4.04 and 4.03 per electron mass.
The relaxation and the bands in r²SCAN+rVV10 took 6074 s on 60 CPU cores (Intel(R) Xeon(R) Processor).
In our DFT code, on that code's own k-mesh, r²SCAN without rVV10 gives a gap of 2.20 eV and the hybrid with 21.5% exact exchange 3.82 eV. That share is 1/ε∞, with ε∞ = 4.65 from r²SCAN's linear response for F1-1, since this one's own ε∞ wasn't calculated. Adding the shift gives 3.77 eV.

F1-45, an ordering of polymorph F1, has 42 atoms in the cell that was calculated.
Its relaxation, from the learned potential's structure, with the volume in Å³/atom, the pressure in GPa, the largest force in eV/Å and the energy in meV/atom above the last step's:
32.847 -0.04 1.852 +60.27
32.194 +0.41 1.870 +60.03
32.266 +0.48 1.139 +23.21
32.799 +0.13 0.442 +3.05
32.860 +0.05 0.358 +0.90
32.932 -0.04 0.145 +0.32
32.964 -0.04 0.118 +0.16
32.936 0.00 0.037 0.00
Relaxed:
P1; a 10.323, b 11.246, c 13.480, α 80.3, β 87.8, γ 63.8
Na 0.294 0.221 0.535
Zn 0.356 0.937 0.819
Zn 0.119 0.561 0.701
Zn 0.014 0.612 0.146
Zn 0.796 0.221 0.035
Zn 0.697 0.278 0.484
Zn 0.457 0.882 0.363
Cu 0.871 0.562 0.448
Cu 0.771 0.605 0.905
Cu 0.540 0.223 0.784
Cu 0.215 0.879 0.119
Cu 0.103 0.939 0.568
Cu 0.640 0.552 0.207
Ag 0.445 0.281 0.235
Ag 0.962 0.895 0.875
Ag 0.513 0.610 0.647
Ag 0.177 0.276 0.980
Ag 0.847 0.944 0.316
I 0.479 0.813 0.184
I 0.250 0.802 0.946
I 0.824 0.761 0.001
I 0.649 0.484 0.029
I 0.596 0.766 0.751
I 0.985 0.439 0.815
I 0.380 0.479 0.779
I 0.775 0.423 0.577
I 0.127 0.518 0.514
I 0.900 0.483 0.275
I 0.513 0.442 0.337
I 0.295 0.141 0.336
I 0.249 0.449 0.070
I 0.669 0.089 0.141
I 0.056 0.136 0.113
I 0.434 0.088 0.907
I 0.797 0.178 0.850
I 0.591 0.144 0.611
I 0.158 0.083 0.678
I 0.970 0.821 0.682
I 0.931 0.103 0.414
I 0.320 0.770 0.483
I 0.708 0.817 0.447
I 0.102 0.750 0.242
Na has 4 I at 2.96–2.97 Å; Zn has 4 I at 2.61–2.64 Å; Cu has 4 I at 2.59–2.64 Å; Ag has 4 I at 2.78–2.86 Å.
By those neighbours, no two Na share an anion; no two Zn share an anion; the Cu polyhedra share corners with one another and form isolated groups; the Ag polyhedra share corners with one another and form isolated groups. All the bonds between cations and anions together form a three-dimensional network.

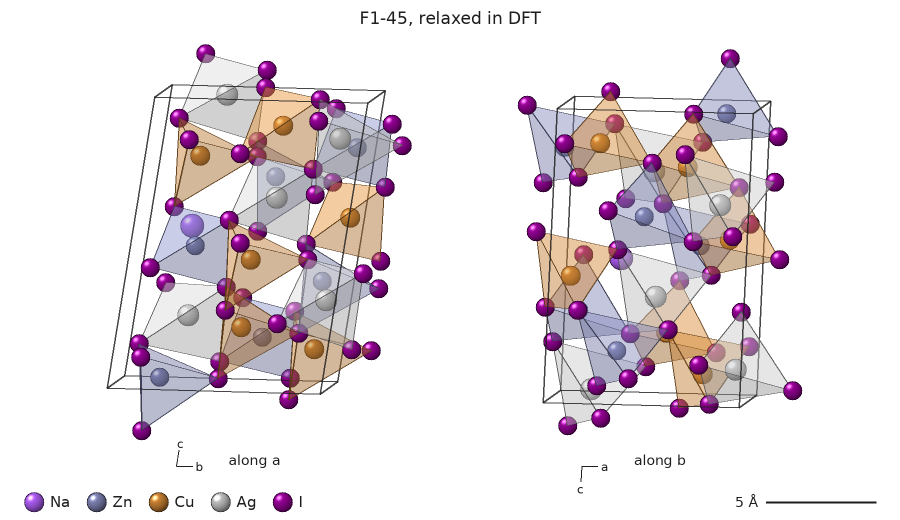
F1-45, relaxed in DFT, seen along a (left) and along b (right), with its conventional cell outlined. Polyhedra are drawn round Zn, Cu and Ag, and the bonds of Na are left out.

Volume 32.94 Å³/atom. Energy +1.7 meV/atom above DFT's lowest, where the learned potential had +1.2 above its own lowest of these.
On the final k-mesh, 3×3×2, the largest force is 0.040 eV/Å.
The gap is 2.20 eV, and direct.
The valence top lies at k = (0.000, 0.000, 0.000) in the calculated cell's axes, and is 59% Cu d, 34% I p and 4% Ag d. Its inverse masses along x, y and z are 1.38, 0.46 and 0.85 per electron mass.
The conduction bottom lies at k = (0.000, 0.000, 0.000) in the calculated cell's axes, and is 35% I s, 29% Zn s, 16% I p, 9% Ag s and 8% Cu s. Its inverse masses along x, y and z are 3.97, 4.11 and 3.97 per electron mass.
The relaxation and the bands in r²SCAN+rVV10 took 5005 s on 60 CPU cores (AMD EPYC).
In our DFT code, on that code's own k-mesh, r²SCAN without rVV10 gives a gap of 2.26 eV and the hybrid with 21.5% exact exchange 3.87 eV. That share is 1/ε∞, with ε∞ = 4.65 from r²SCAN's linear response for F1-1, since this one's own ε∞ wasn't calculated. Adding the shift gives 3.82 eV.
The density of states per eV and atom, smeared by 0.1 eV, against the energy in eV from the valence top. An orbital's share counts only what lies in the atoms' spheres. Energies with no states are left out. Columns: total, Zn s, Zn d, Cu s, Cu d, Ag d, I p, I d.
-7.4: 0.41 0.00 0.38 0.00 0.00 0.00 0.01 0.00
-7.2: 4.75 0.00 4.43 0.00 0.00 0.00 0.08 0.00
-7.0: 1.97 0.00 1.86 0.00 0.00 0.00 0.02 0.00
-6.8: 0.03 0.00 0.03 0.00 0.00 0.00 0.00 0.00
-5.6: 0.14 0.02 0.00 0.00 0.00 0.00 0.04 0.00
-5.4: 0.85 0.15 0.00 0.01 0.01 0.02 0.26 0.00
-5.2: 0.43 0.08 0.00 0.00 0.00 0.01 0.13 0.00
-5.0: 0.01 0.00 0.00 0.00 0.00 0.00 0.00 0.00
-4.8: 0.14 0.00 0.00 0.01 0.00 0.01 0.05 0.00
-4.6: 0.72 0.00 0.01 0.06 0.00 0.08 0.23 0.00
-4.4: 0.75 0.00 0.01 0.03 0.01 0.13 0.23 0.00
-4.2: 1.36 0.00 0.01 0.01 0.02 0.41 0.36 0.00
-4.0: 1.72 0.00 0.01 0.01 0.03 0.63 0.41 0.00
-3.8: 1.50 0.00 0.01 0.01 0.03 0.54 0.36 0.00
-3.6: 1.40 0.00 0.02 0.01 0.04 0.51 0.33 0.00
-3.4: 1.45 0.00 0.01 0.01 0.06 0.53 0.34 0.00
-3.2: 1.32 0.00 0.02 0.01 0.09 0.36 0.37 0.00
-3.0: 1.36 0.00 0.02 0.00 0.13 0.26 0.43 0.00
-2.8: 1.28 0.00 0.02 0.00 0.13 0.21 0.43 0.00
-2.6: 1.30 0.00 0.02 0.00 0.15 0.18 0.46 0.00
-2.4: 1.42 0.00 0.02 0.00 0.20 0.16 0.52 0.00
-2.2: 1.23 0.00 0.02 0.00 0.18 0.14 0.45 0.00
-2.0: 1.04 0.00 0.01 0.00 0.15 0.12 0.37 0.00
-1.8: 1.02 0.00 0.01 0.00 0.18 0.17 0.32 0.00
-1.6: 1.18 0.00 0.01 0.00 0.20 0.22 0.37 0.00
-1.4: 0.86 0.00 0.01 0.00 0.14 0.16 0.28 0.00
-1.2: 0.71 0.00 0.00 0.00 0.26 0.10 0.17 0.00
-1.0: 1.34 0.00 0.00 0.00 0.98 0.04 0.12 0.00
-0.8: 1.46 0.00 0.00 0.00 1.03 0.04 0.16 0.00
-0.6: 1.30 0.00 0.00 0.00 0.86 0.02 0.18 0.00
-0.4: 1.76 0.00 0.01 0.00 1.08 0.03 0.30 0.01
-0.2: 1.00 0.00 0.01 0.00 0.56 0.02 0.21 0.00
0.0: 0.21 0.00 0.00 0.00 0.11 0.00 0.05 0.00
0.2: 0.01 0.00 0.00 0.00 0.00 0.00 0.00 0.00
2.2: 0.01 0.00 0.00 0.00 0.00 0.00 0.00 0.00
2.6: 0.03 0.01 0.00 0.00 0.00 0.00 0.00 0.00
2.8: 0.26 0.06 0.00 0.00 0.01 0.00 0.04 0.01
3.0: 0.57 0.14 0.00 0.00 0.01 0.00 0.10 0.03
3.2: 0.47 0.12 0.00 0.00 0.01 0.00 0.09 0.02
3.4: 0.18 0.02 0.00 0.00 0.00 0.00 0.03 0.01
3.6: 0.39 0.01 0.00 0.02 0.00 0.00 0.04 0.02
3.8: 0.66 0.01 0.00 0.04 0.01 0.00 0.07 0.04
4.0: 0.66 0.01 0.00 0.07 0.01 0.00 0.07 0.04
4.2: 0.50 0.01 0.00 0.06 0.00 0.00 0.05 0.03
4.4: 0.43 0.00 0.00 0.03 0.01 0.00 0.04 0.03
4.6: 0.60 0.01 0.00 0.02 0.01 0.01 0.04 0.04
4.8: 0.70 0.01 0.01 0.02 0.01 0.01 0.05 0.05
5.0: 0.72 0.01 0.01 0.02 0.01 0.01 0.06 0.06
5.2: 0.80 0.01 0.01 0.02 0.01 0.01 0.07 0.07
5.4: 0.75 0.01 0.01 0.02 0.01 0.01 0.07 0.06
5.6: 0.68 0.00 0.00 0.02 0.01 0.00 0.06 0.06
5.8: 0.71 0.00 0.00 0.01 0.01 0.01 0.06 0.07
6.0: 0.70 0.00 0.00 0.01 0.01 0.00 0.05 0.07

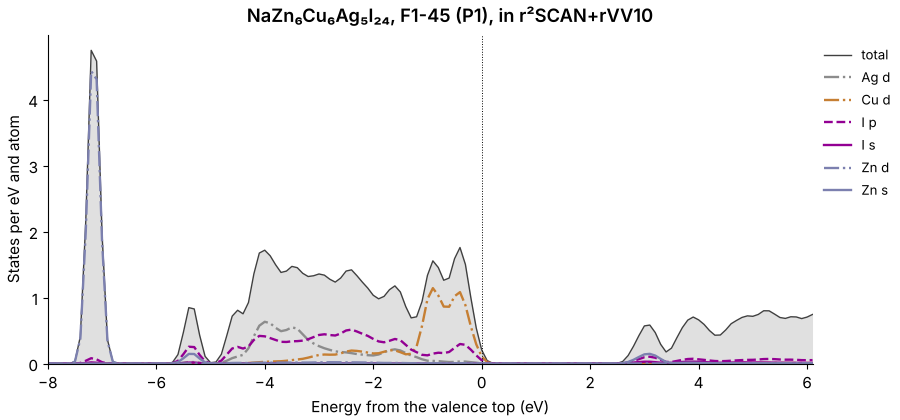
Density of states of F1-45, smeared by 0.1 eV. The gap on the k-mesh is 2.20 eV. The valence top has most weight on Cu d, and the conduction bottom on I s. No bands along a path were calculated for this cell of 42 atoms.

F1-615, an ordering of polymorph F1, has 42 atoms in the cell that was calculated.
Relaxed:
P1; a 10.310, b 11.173, c 13.482, α 81.4, β 87.7, γ 63.7
Na 0.171 0.283 0.978
Zn 0.352 0.941 0.809
Zn 0.133 0.562 0.689
Zn 0.013 0.619 0.151
Zn 0.799 0.213 0.048
Zn 0.681 0.275 0.481
Zn 0.460 0.887 0.371
Cu 0.210 0.880 0.124
Cu 0.104 0.944 0.562
Cu 0.505 0.616 0.640
Cu 0.634 0.556 0.208
Cu 0.298 0.212 0.541
Cu 0.847 0.949 0.315
Ag 0.876 0.548 0.457
Ag 0.764 0.605 0.897
Ag 0.546 0.230 0.781
Ag 0.431 0.277 0.241
Ag 0.972 0.882 0.869
I 0.474 0.817 0.190
I 0.252 0.810 0.945
I 0.828 0.770 0.006
I 0.637 0.475 0.034
I 0.582 0.769 0.728
I 0.001 0.436 0.793
I 0.380 0.510 0.773
I 0.743 0.420 0.589
I 0.167 0.476 0.515
I 0.902 0.476 0.263
I 0.508 0.445 0.335
I 0.292 0.147 0.363
I 0.255 0.460 0.076
I 0.676 0.082 0.159
I 0.055 0.136 0.128
I 0.444 0.070 0.912
I 0.824 0.168 0.860
I 0.564 0.139 0.595
I 0.167 0.096 0.661
I 0.970 0.824 0.672
I 0.921 0.096 0.412
I 0.332 0.764 0.489
I 0.718 0.832 0.436
I 0.087 0.765 0.252
Na has 4 I at 2.94–2.98 Å; Zn has 4 I at 2.60–2.64 Å; Cu has 4 I at 2.59–2.65 Å; Ag has 4 I at 2.80–2.86 Å.
By those neighbours, no two Na share an anion; no two Zn share an anion; the Cu polyhedra share corners with one another and form isolated groups; the Ag polyhedra share corners with one another and form isolated groups. All the bonds between cations and anions together form a three-dimensional network.
Volume 32.77 Å³/atom. Energy +3.5 meV/atom above DFT's lowest, where the learned potential had +2.6 above its own lowest of these.
On the final k-mesh, 3×3×2, the largest force is 0.033 eV/Å.
The gap is 2.16 eV, and direct.
The valence top lies at k = (0.000, 0.000, 0.000) in the calculated cell's axes, and is 58% Cu d, 36% I p and 3% Ag d. Its inverse masses along x, y and z are 0.44, 1.76 and 0.32 per electron mass.
The conduction bottom lies at k = (0.000, 0.000, 0.000) in the calculated cell's axes, and is 33% I s, 29% Zn s, 16% I p, 10% Cu s and 6% Ag s. Its inverse masses along x, y and z are 3.80, 4.07 and 3.98 per electron mass.
The relaxation and the bands in r²SCAN+rVV10 took 6272 s on 60 CPU cores (Intel(R) Xeon(R) Processor).
In our DFT code, on that code's own k-mesh, r²SCAN without rVV10 gives a gap of 2.22 eV and the hybrid with 21.5% exact exchange 3.82 eV. That share is 1/ε∞, with ε∞ = 4.65 from r²SCAN's linear response for F1-1, since this one's own ε∞ wasn't calculated. Adding the shift gives 3.76 eV.

F1-SQS, a special quasirandom structure of polymorph F1, has 42 atoms in the cell that was calculated.
Relaxed:
P1; a 10.357, b 11.217, c 13.425, α 81.0, β 87.2, γ 64.0
Na 0.888 0.547 0.482
Zn 0.424 0.282 0.235
Zn 0.205 0.892 0.109
Zn 0.623 0.553 0.206
Zn 0.852 0.953 0.322
Zn 0.144 0.551 0.707
Zn 0.802 0.222 0.036
Cu 0.348 0.953 0.805
Cu 0.117 0.935 0.566
Cu 0.193 0.271 0.973
Cu 0.306 0.203 0.551
Cu 0.681 0.262 0.483
Cu 0.446 0.904 0.366
Ag 0.773 0.627 0.882
Ag 0.528 0.224 0.778
Ag 0.962 0.883 0.864
Ag 0.507 0.618 0.635
Ag 0.009 0.599 0.137
I 0.471 0.820 0.185
I 0.243 0.812 0.938
I 0.806 0.791 0.004
I 0.637 0.483 0.025
I 0.578 0.786 0.730
I 0.021 0.418 0.824
I 0.384 0.500 0.792
I 0.750 0.393 0.591
I 0.192 0.468 0.531
I 0.882 0.468 0.274
I 0.499 0.430 0.333
I 0.300 0.162 0.356
I 0.271 0.416 0.073
I 0.670 0.098 0.161
I 0.062 0.156 0.109
I 0.418 0.082 0.920
I 0.814 0.170 0.857
I 0.571 0.128 0.596
I 0.165 0.094 0.660
I 0.978 0.812 0.671
I 0.925 0.099 0.411
I 0.325 0.775 0.471
I 0.707 0.841 0.425
I 0.085 0.772 0.244
Na has 4 I at 2.89–3.07 Å; Zn has 4 I at 2.54–2.74 Å; Cu has 4 I at 2.53–2.77 Å; Ag has 4 I at 2.73–3.01 Å.
By those neighbours, no two Na share an anion; the Zn polyhedra share corners with one another and form isolated groups and chains; the Cu polyhedra share corners with one another and form chains; the Ag polyhedra share corners with one another and form chains. All the bonds between cations and anions together form a three-dimensional network.
Volume 32.95 Å³/atom. Energy +34.3 meV/atom above DFT's lowest, where the learned potential had +35.9 above its own lowest of these.
On the final k-mesh, 3×3×2, the largest force is 0.018 eV/Å.
The gap is 1.37 eV, and the smallest direct one 1.37 eV.
The valence top lies at k = (0.000, 0.000, 0.500) in the calculated cell's axes, and is 61% Cu d, 32% I p and 4% Ag d. Its inverse masses along x, y and z are 0.44, 0.85 and 0.06 per electron mass.
The conduction bottom lies at k = (0.000, 0.000, 0.000) in the calculated cell's axes, and is 41% Zn s, 24% I s, 23% I p and 4% Cu s. Its inverse masses along x, y and z are 3.00, 3.18 and 3.02 per electron mass.
The relaxation and the bands in r²SCAN+rVV10 took 4814 s on 60 CPU cores (Intel(R) Xeon(R) Processor).
In our DFT code, on that code's own k-mesh, r²SCAN without rVV10 gives a gap of 1.41 eV and the hybrid with 21.5% exact exchange 2.98 eV. That share is 1/ε∞, with ε∞ = 4.65 from r²SCAN's linear response for F1-1, since this one's own ε∞ wasn't calculated. Adding the shift gives 2.94 eV.

F2-1, one ordering of polymorph F2, has 42 atoms in the cell that was calculated.
Its relaxation, from the learned potential's structure, with the volume in Å³/atom, the pressure in GPa, the largest force in eV/Å and the energy in meV/atom above the last step's:
32.540 +0.01 0.150 +0.72
33.195 -0.02 0.143 +1.16
31.887 +0.61 0.016 +1.37
32.811 +0.01 0.115 +0.35
32.480 +0.13 0.021 -0.06
32.418 +0.24 0.009 0.00
Relaxed:
P1; a 11.449, b 11.489, c 12.087, α 105.6, β 105.4, γ 106.6
Na 0.501 0.509 0.254
Zn 0.007 0.008 0.000
Zn 0.336 0.676 0.995
Zn 0.671 0.337 0.994
Zn 0.997 0.993 0.500
Zn 0.330 0.662 0.504
Zn 0.668 0.329 0.506
Cu 0.252 0.249 0.382
Cu 0.586 0.920 0.380
Cu 0.921 0.583 0.379
Cu 0.163 0.833 0.744
Cu 0.499 0.499 0.745
Cu 0.835 0.162 0.745
Ag 0.167 0.840 0.254
Ag 0.834 0.175 0.255
Ag 0.251 0.252 0.869
Ag 0.585 0.920 0.874
Ag 0.919 0.586 0.872
I 0.261 0.447 0.315
I 0.469 0.268 0.058
I 0.220 0.060 0.187
I 0.390 0.876 0.453
I 0.606 0.120 0.313
I 0.806 0.947 0.067
I 0.555 0.738 0.178
I 0.732 0.545 0.463
I 0.938 0.781 0.309
I 0.138 0.611 0.066
I 0.884 0.392 0.183
I 0.055 0.209 0.455
I 0.292 0.472 0.803
I 0.458 0.288 0.566
I 0.213 0.028 0.672
I 0.362 0.883 0.939
I 0.627 0.135 0.801
I 0.789 0.952 0.563
I 0.547 0.697 0.676
I 0.698 0.547 0.941
I 0.959 0.807 0.805
I 0.123 0.622 0.566
I 0.884 0.361 0.678
I 0.033 0.215 0.942
Na has 4 I at 2.96–2.97 Å; Zn has 4 I at 2.60–2.64 Å; Cu has 4 I at 2.59–2.60 Å; Ag has 4 I at 2.81–2.84 Å.
By those neighbours, no two Na share an anion; no two Zn share an anion; the Cu polyhedra share corners with one another and form isolated groups; the Ag polyhedra share corners with one another and form isolated groups. All the bonds between cations and anions together form a three-dimensional network.

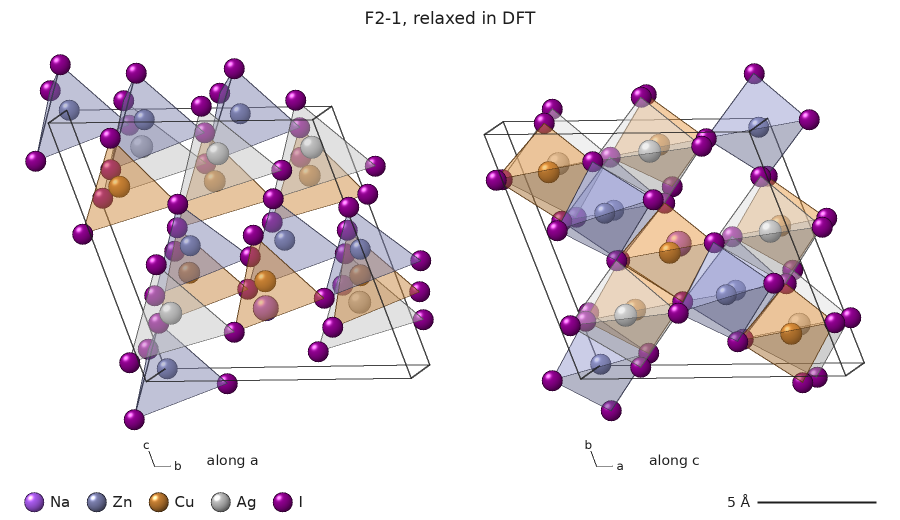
F2-1, relaxed in DFT, seen along a (left) and along c (right), with its conventional cell outlined. Polyhedra are drawn round Zn, Cu and Ag, and the bonds of Na are left out.

Volume 32.42 Å³/atom. Energy 0.0 meV/atom above DFT's lowest, where the learned potential had +0.1 above its own lowest of these.
On the final k-mesh, 3×3×2, the largest force is 0.011 eV/Å.
The gap is 2.17 eV, and direct.
The valence top lies at k = (0.000, 0.000, 0.000) in the calculated cell's axes, and is 58% Cu d, 35% I p and 4% Ag d. Its inverse masses along x, y and z are 0.60, 1.04 and 1.14 per electron mass.
The conduction bottom lies at k = (0.000, 0.000, 0.000) in the calculated cell's axes, and is 34% I s, 29% Zn s, 16% I p, 9% Cu s and 7% Ag s. Its inverse masses along x, y and z are 4.04, 3.99 and 3.95 per electron mass.
The relaxation and the bands in r²SCAN+rVV10 took 96.62 CPU core-hours.
In our DFT code, on that code's own k-mesh, r²SCAN without rVV10 gives a gap of 2.23 eV and the hybrid with 21.5% exact exchange 3.83 eV. That share is 1/ε∞, with ε∞ = 4.65 from r²SCAN's linear response for F1-1, since this one's own ε∞ wasn't calculated. Adding the shift gives 3.77 eV.
The density of states per eV and atom, smeared by 0.1 eV, against the energy in eV from the valence top. An orbital's share counts only what lies in the atoms' spheres. Energies with no states are left out. Columns: total, Cu s, Cu d, Zn s, Zn d, Ag s, Ag d, I p, I d.
-7.4: 0.60 0.00 0.00 0.00 0.55 0.00 0.00 0.01 0.00
-7.2: 5.03 0.00 0.00 0.00 4.70 0.00 0.00 0.08 0.00
-7.0: 1.52 0.00 0.00 0.00 1.44 0.00 0.00 0.02 0.00
-6.8: 0.01 0.00 0.00 0.00 0.01 0.00 0.00 0.00 0.00
-5.6: 0.19 0.00 0.00 0.03 0.00 0.00 0.00 0.06 0.00
-5.4: 0.90 0.01 0.01 0.16 0.00 0.00 0.02 0.27 0.00
-5.2: 0.34 0.00 0.00 0.06 0.00 0.00 0.01 0.10 0.00
-5.0: 0.01 0.00 0.00 0.00 0.00 0.00 0.00 0.00 0.00
-4.8: 0.27 0.02 0.00 0.00 0.00 0.00 0.02 0.09 0.00
-4.6: 0.77 0.06 0.00 0.00 0.01 0.00 0.09 0.25 0.00
-4.4: 0.79 0.02 0.01 0.00 0.01 0.01 0.16 0.23 0.00
-4.2: 1.65 0.01 0.02 0.00 0.01 0.01 0.52 0.43 0.00
-4.0: 1.61 0.01 0.03 0.00 0.02 0.01 0.59 0.39 0.00
-3.8: 1.34 0.01 0.03 0.00 0.01 0.01 0.50 0.31 0.00
-3.6: 1.41 0.01 0.04 0.00 0.01 0.01 0.56 0.31 0.00
-3.4: 1.38 0.01 0.07 0.00 0.01 0.01 0.48 0.34 0.00
-3.2: 1.36 0.00 0.11 0.00 0.02 0.00 0.32 0.40 0.00
-3.0: 1.36 0.00 0.13 0.00 0.02 0.00 0.28 0.43 0.00
-2.8: 1.26 0.00 0.14 0.00 0.02 0.00 0.22 0.42 0.00
-2.6: 1.34 0.01 0.17 0.00 0.02 0.00 0.17 0.47 0.00
-2.4: 1.44 0.00 0.21 0.00 0.02 0.00 0.14 0.53 0.00
-2.2: 1.19 0.00 0.18 0.00 0.02 0.00 0.12 0.44 0.00
-2.0: 0.90 0.00 0.14 0.00 0.01 0.00 0.13 0.31 0.00
-1.8: 1.07 0.00 0.18 0.00 0.01 0.00 0.20 0.33 0.00
-1.6: 1.11 0.00 0.20 0.00 0.01 0.00 0.20 0.35 0.00
-1.4: 1.04 0.00 0.22 0.00 0.01 0.00 0.18 0.32 0.00
-1.2: 0.63 0.00 0.30 0.00 0.00 0.00 0.06 0.12 0.00
-1.0: 1.52 0.00 1.15 0.00 0.00 0.00 0.03 0.13 0.01
-0.8: 1.29 0.00 0.90 0.00 0.00 0.00 0.03 0.15 0.00
-0.6: 1.27 0.00 0.82 0.00 0.00 0.00 0.02 0.18 0.01
-0.4: 1.51 0.00 0.90 0.00 0.01 0.00 0.03 0.27 0.01
-0.2: 1.07 0.00 0.58 0.00 0.01 0.00 0.02 0.24 0.00
0.0: 0.22 0.00 0.11 0.00 0.00 0.00 0.01 0.06 0.00
0.2: 0.01 0.00 0.00 0.00 0.00 0.00 0.00 0.00 0.00
2.2: 0.01 0.00 0.00 0.00 0.00 0.00 0.00 0.00 0.00
2.4: 0.01 0.00 0.00 0.00 0.00 0.00 0.00 0.00 0.00
2.6: 0.07 0.00 0.00 0.01 0.00 0.00 0.00 0.01 0.00
2.8: 0.22 0.00 0.00 0.05 0.00 0.00 0.00 0.04 0.01
3.0: 0.57 0.01 0.01 0.14 0.00 0.00 0.00 0.10 0.02
3.2: 0.38 0.00 0.01 0.10 0.00 0.00 0.00 0.07 0.02
3.4: 0.19 0.00 0.00 0.04 0.00 0.00 0.00 0.04 0.01
3.6: 0.34 0.01 0.00 0.01 0.00 0.02 0.00 0.03 0.02
3.8: 0.73 0.02 0.01 0.02 0.00 0.06 0.00 0.08 0.04
4.0: 0.62 0.03 0.01 0.01 0.00 0.03 0.00 0.06 0.04
4.2: 0.69 0.07 0.01 0.01 0.01 0.01 0.01 0.06 0.05
4.4: 0.66 0.06 0.01 0.01 0.01 0.01 0.01 0.06 0.05
4.6: 0.60 0.04 0.01 0.00 0.00 0.01 0.01 0.05 0.04
4.8: 0.58 0.03 0.01 0.00 0.00 0.01 0.01 0.05 0.04
5.0: 0.56 0.02 0.01 0.00 0.00 0.00 0.01 0.05 0.04
5.2: 0.65 0.02 0.01 0.01 0.01 0.00 0.01 0.06 0.05
5.4: 0.79 0.02 0.01 0.00 0.01 0.00 0.01 0.08 0.07
5.6: 0.75 0.02 0.01 0.00 0.01 0.00 0.01 0.07 0.07
5.8: 0.55 0.01 0.01 0.00 0.00 0.00 0.00 0.04 0.05
6.0: 0.69 0.01 0.01 0.00 0.00 0.00 0.00 0.05 0.07

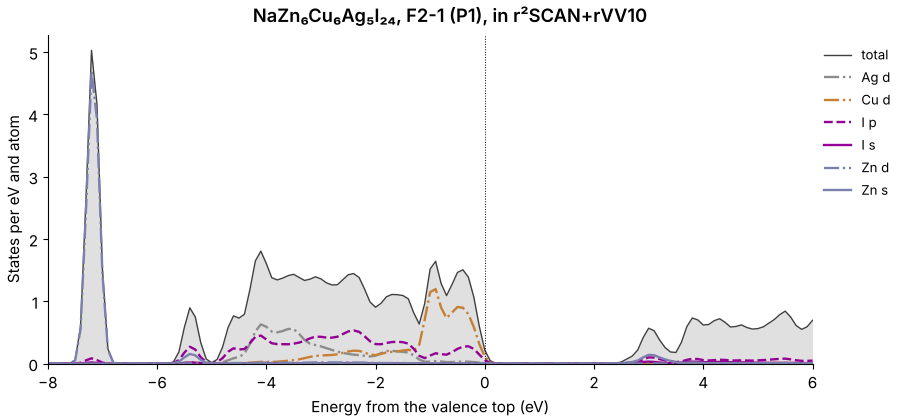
Density of states of F2-1, smeared by 0.1 eV. The gap on the k-mesh is 2.17 eV. The valence top has most weight on Cu d, and the conduction bottom on I s. No bands along a path were calculated for this cell of 42 atoms.

F2-199, an ordering of polymorph F2, has 42 atoms in the cell that was calculated.
Its relaxation, from the learned potential's structure, with the volume in Å³/atom, the pressure in GPa, the largest force in eV/Å and the energy in meV/atom above the last step's:
32.711 -0.05 1.550 +51.74
32.061 +0.42 1.556 +51.53
32.110 +0.44 1.022 +22.64
32.552 +0.15 0.405 +4.27
32.593 +0.09 0.149 +0.64
32.779 -0.03 0.067 +0.32
32.773 -0.03 0.042 +0.04
32.744 -0.04 0.065 +0.24
32.759 -0.02 0.015 0.00
Relaxed:
P1; a 11.433, b 11.494, c 12.210, α 105.3, β 105.6, γ 106.6
Na 0.658 0.328 0.491
Zn 0.493 0.506 0.238
Zn 0.171 0.840 0.754
Zn 0.496 0.507 0.768
Zn 0.835 0.153 0.748
Zn 0.176 0.844 0.249
Zn 0.839 0.156 0.245
Cu 0.588 0.918 0.370
Cu 0.002 0.999 0.995
Cu 0.334 0.674 0.002
Cu 0.004 0.004 0.505
Cu 0.245 0.250 0.874
Cu 0.588 0.910 0.879
Ag 0.256 0.252 0.377
Ag 0.920 0.585 0.369
Ag 0.663 0.318 0.993
Ag 0.341 0.682 0.504
Ag 0.913 0.587 0.878
I 0.285 0.463 0.296
I 0.443 0.286 0.064
I 0.214 0.038 0.172
I 0.389 0.904 0.439
I 0.617 0.101 0.279
I 0.798 0.951 0.059
I 0.545 0.715 0.182
I 0.698 0.567 0.433
I 0.969 0.812 0.311
I 0.138 0.630 0.076
I 0.894 0.363 0.185
I 0.034 0.210 0.446
I 0.284 0.461 0.820
I 0.451 0.290 0.596
I 0.211 0.046 0.690
I 0.380 0.877 0.937
I 0.618 0.099 0.795
I 0.790 0.952 0.555
I 0.558 0.707 0.700
I 0.703 0.557 0.958
I 0.956 0.802 0.803
I 0.126 0.623 0.581
I 0.892 0.364 0.696
I 0.042 0.207 0.939
Na has 4 I at 2.96–2.97 Å; Zn has 4 I at 2.61–2.64 Å; Cu has 4 I at 2.60–2.62 Å; Ag has 4 I at 2.80–2.84 Å.
By those neighbours, no two Na share an anion; no two Zn share an anion; the Cu polyhedra share corners with one another and form sheets; the Ag polyhedra share corners with one another and form isolated groups. All the bonds between cations and anions together form a three-dimensional network.

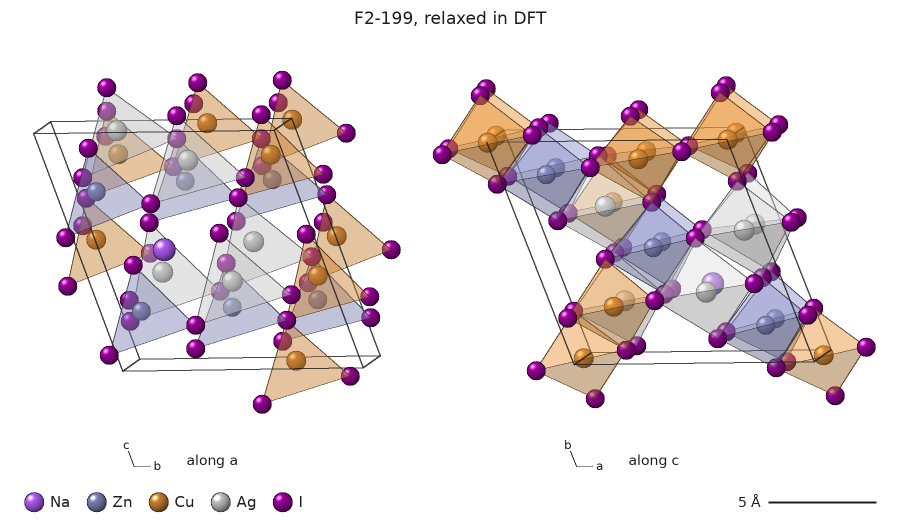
F2-199, relaxed in DFT, seen along a (left) and along c (right), with its conventional cell outlined. Polyhedra are drawn round Zn, Cu and Ag, and the bonds of Na are left out.

Volume 32.76 Å³/atom. Energy +2.1 meV/atom above DFT's lowest, where the learned potential had +1.8 above its own lowest of these.
On the final k-mesh, 3×3×2, the largest force is 0.017 eV/Å.
The gap is 2.11 eV, and direct.
The valence top lies at k = (0.000, 0.000, 0.000) in the calculated cell's axes, and is 62% Cu d and 32% I p. Its inverse masses along x, y and z are 0.42, 1.95 and 0.44 per electron mass.
The conduction bottom lies at k = (0.000, 0.000, 0.000) in the calculated cell's axes, and is 33% I s, 29% Zn s, 16% I p, 10% Cu s and 7% Ag s. Its inverse masses along x, y and z are 4.00, 3.88 and 4.00 per electron mass.
The relaxation and the bands in r²SCAN+rVV10 took 6299 s on 60 CPU cores (AMD EPYC).
In our DFT code, on that code's own k-mesh, r²SCAN without rVV10 gives a gap of 2.16 eV and the hybrid with 21.5% exact exchange 3.79 eV. That share is 1/ε∞, with ε∞ = 4.65 from r²SCAN's linear response for F1-1, since this one's own ε∞ wasn't calculated. Adding the shift gives 3.73 eV.
The density of states per eV and atom, smeared by 0.1 eV, against the energy in eV from the valence top. An orbital's share counts only what lies in the atoms' spheres. Energies with no states are left out. Columns: total, Zn s, Zn d, Ag d, Cu s, Cu d, I p, I d.
-7.6: 0.01 0.00 0.00 0.00 0.00 0.00 0.00 0.00
-7.4: 0.97 0.00 0.90 0.00 0.00 0.00 0.02 0.00
-7.2: 5.17 0.00 4.85 0.00 0.00 0.00 0.08 0.00
-7.0: 1.01 0.00 0.96 0.00 0.00 0.00 0.01 0.00
-6.8: 0.01 0.00 0.01 0.00 0.00 0.00 0.00 0.00
-5.6: 0.20 0.03 0.00 0.01 0.00 0.00 0.06 0.00
-5.4: 0.91 0.16 0.00 0.03 0.01 0.01 0.27 0.00
-5.2: 0.31 0.06 0.00 0.01 0.00 0.00 0.09 0.00
-5.0: 0.03 0.00 0.00 0.00 0.00 0.00 0.01 0.00
-4.8: 0.34 0.00 0.00 0.02 0.04 0.00 0.11 0.00
-4.6: 0.65 0.00 0.01 0.07 0.05 0.01 0.21 0.00
-4.4: 1.02 0.00 0.01 0.25 0.02 0.01 0.29 0.00
-4.2: 1.42 0.00 0.01 0.47 0.01 0.02 0.36 0.00
-4.0: 1.59 0.00 0.02 0.57 0.01 0.03 0.38 0.00
-3.8: 1.45 0.00 0.02 0.53 0.01 0.03 0.34 0.00
-3.6: 1.39 0.00 0.01 0.53 0.01 0.05 0.31 0.00
-3.4: 1.54 0.00 0.01 0.56 0.01 0.08 0.36 0.00
-3.2: 1.49 0.00 0.02 0.36 0.00 0.13 0.44 0.00
-3.0: 1.31 0.00 0.02 0.22 0.00 0.15 0.44 0.00
-2.8: 1.23 0.00 0.02 0.18 0.00 0.14 0.42 0.00
-2.6: 1.21 0.00 0.02 0.15 0.00 0.14 0.43 0.00
-2.4: 1.36 0.00 0.02 0.15 0.00 0.16 0.51 0.00
-2.2: 1.16 0.00 0.02 0.13 0.00 0.14 0.44 0.00
-2.0: 0.88 0.00 0.01 0.12 0.00 0.10 0.32 0.00
-1.8: 0.90 0.00 0.01 0.15 0.00 0.12 0.31 0.00
-1.6: 0.94 0.00 0.01 0.17 0.00 0.15 0.30 0.00
-1.4: 1.05 0.00 0.01 0.18 0.00 0.26 0.30 0.00
-1.2: 1.29 0.00 0.01 0.12 0.00 0.68 0.22 0.00
-1.0: 1.75 0.00 0.01 0.06 0.00 1.25 0.18 0.01
-0.8: 1.27 0.00 0.00 0.03 0.00 0.85 0.16 0.00
-0.6: 1.14 0.00 0.00 0.02 0.00 0.73 0.17 0.00
-0.4: 1.24 0.00 0.00 0.02 0.00 0.75 0.22 0.00
-0.2: 0.92 0.00 0.00 0.01 0.00 0.53 0.19 0.00
0.0: 0.24 0.00 0.00 0.00 0.00 0.13 0.06 0.00
0.2: 0.01 0.00 0.00 0.00 0.00 0.00 0.00 0.00
2.0: 0.01 0.00 0.00 0.00 0.00 0.00 0.00 0.00
2.2: 0.01 0.00 0.00 0.00 0.00 0.00 0.00 0.00
2.4: 0.02 0.00 0.00 0.00 0.00 0.00 0.00 0.00
2.6: 0.10 0.02 0.00 0.00 0.00 0.00 0.01 0.00
2.8: 0.31 0.07 0.00 0.00 0.00 0.01 0.05 0.01
3.0: 0.58 0.15 0.00 0.00 0.01 0.01 0.10 0.02
3.2: 0.28 0.07 0.00 0.00 0.00 0.00 0.05 0.01
3.4: 0.18 0.04 0.00 0.00 0.00 0.00 0.03 0.01
3.6: 0.42 0.01 0.00 0.00 0.01 0.01 0.04 0.02
3.8: 0.70 0.01 0.00 0.00 0.03 0.01 0.07 0.04
4.0: 0.73 0.01 0.00 0.00 0.06 0.01 0.07 0.05
4.2: 0.67 0.01 0.00 0.00 0.07 0.01 0.06 0.05
4.4: 0.59 0.01 0.00 0.00 0.05 0.01 0.05 0.04
4.6: 0.60 0.00 0.00 0.01 0.03 0.01 0.05 0.04
4.8: 0.59 0.00 0.00 0.00 0.03 0.01 0.05 0.04
5.0: 0.52 0.00 0.00 0.00 0.01 0.01 0.05 0.04
5.2: 0.74 0.01 0.01 0.01 0.01 0.01 0.07 0.06
5.4: 0.79 0.00 0.01 0.01 0.02 0.01 0.07 0.07
5.6: 0.70 0.00 0.00 0.01 0.01 0.01 0.06 0.06
5.8: 0.60 0.00 0.00 0.00 0.01 0.01 0.05 0.06
6.0: 0.73 0.00 0.00 0.00 0.01 0.01 0.05 0.08

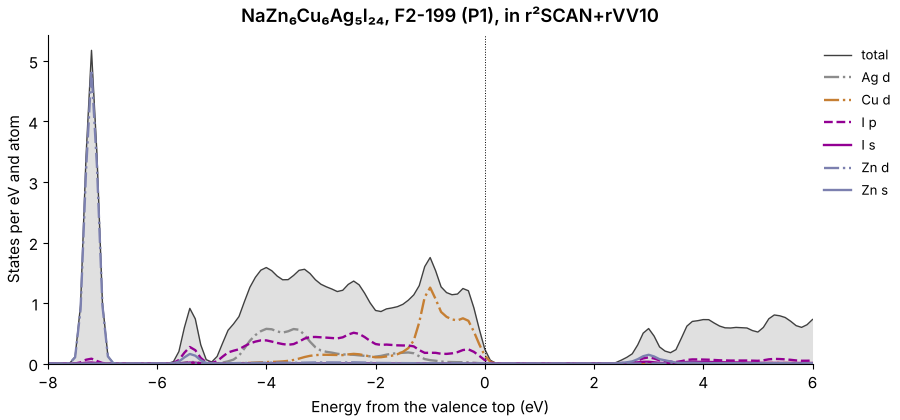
Density of states of F2-199, smeared by 0.1 eV. The gap on the k-mesh is 2.11 eV. The valence top has most weight on Cu d, and the conduction bottom on I s. No bands along a path were calculated for this cell of 42 atoms.
